# Core-level photoemission: Sc5Sb2H21, polymorph S11

The nominal charges in Sc5Sb2H21 are Sc +3, Sb +3 and H -1.

A core electron's binding energy is the cost of taking it out, and has two parts. The first is the depth of its level in the ground state, which follows the electrostatic potential at the atom. The second is the energy that the other electrons gain as they screen the hole. The second's change between crystals can outweigh the first's, so both are calculated. What the hole adds to the depth is E(hole) − E(ground) + the level in that supercell + the images' correction, or in a metal less the Fermi level in place of that correction. Softer PAW files move the zero of all levels, so a supercell's level differs from that in the crystal's own cell.

The depths come from the crystal's own cell, in r²SCAN at a cutoff of 500 eV, on the structure that r²SCAN+rVV10 relaxed. They are repeated in LAK, a meta-GGA of another design, for an error bar. A level includes exchange and correlation, and feels the potential over its own shell, so its shifts differ from shell to shell, and from those of the electrostatic potential at the core. The holes are made one at a time in supercells, in the same functional at 450 eV with the atoms held, and with softer PAW files for the atoms that only screen. They are made on sites that are picked to differ in depth and in neighbours, and each other site takes the screening of the one that is most like it in both.

Every energy with a hole holds a constant of that atom's PAW file, so the sums below aren't binding energies, and only their differences between crystals or sites have meaning. Each crystal's energies are counted from its own valence top, or from its Fermi level if it has no gap. A spectrometer counts from the Fermi level, whose place in a gap depends on the sample, so a measurement would shift all of one insulator's lines together, and their spacings are the safer test. Spin–orbit partners, multiplets and satellites aren't calculated.

Polymorph S11 has the space group P1 and 56 atoms in its cell. Taken as metals: Sc5Sb2H21, Sb.

For reference, ScH3, H2 and Sb are relaxed in the same way and put through the same calculation. They made up the lowest mixture of competing phases at 0 K in the learned potential of the structure search. DFT may favour another mixture, so a sample that split could hold other phases, with other spectra.

## Sc5Sb2H21, polymorph S11

Within 0.02 Å its space group is P1, and its cell of 56 atoms has these vectors in Å, which fix x, y and z: a₁ = (5.9518, -0.0001, -0.0212); a₂ = (-0.0019, 6.5513, 0.0034); a₃ = (-0.6399, -1.6883, 16.7833). Each atom's number in VASP's tables for this cell (a supercell has its own), its site and its fractional coordinates are:

```
  1 H1    0.37073 0.56805 0.64872
  2 H2    0.80895 0.05648 0.60754
  3 H3    0.80940 0.55326 0.60709
  4 H4    0.94902 0.29951 0.74209
  5 H5    0.61999 0.02284 0.48403
  6 H6    0.08292 0.85708 0.77471
  7 H7    0.99504 0.95641 0.22529
  8 H8    0.64926 0.46198 0.24754
  9 H9    0.00113 0.36699 0.77613
 10 H10   0.37410 0.42246 0.07412
 11 H11   0.79631 0.25801 0.42608
 12 H12   0.96073 0.52348 0.48481
 13 H13   0.58327 0.07143 0.86612
 14 H14   0.18996 0.84013 0.79758
 15 H15   0.46651 0.79093 0.55576
 16 H16   0.81549 0.22859 0.31167
 17 H17   0.48727 0.69607 0.18496
 18 H18   0.64930 0.96215 0.24743
 19 H19   0.50812 0.56362 0.82447
 20 H20   0.48732 0.19587 0.18436
 21 H21   0.24337 0.55576 0.64874
 22 H22   0.37767 0.06431 0.64887
 23 H23   0.13376 0.79134 0.55476
 24 H24   0.13407 0.29094 0.55452
 25 H25   0.64218 0.84360 0.74184
 26 H26   0.79559 0.75832 0.42662
 27 H27   0.16351 0.63882 0.95988
 28 H28   0.14168 0.68836 0.15570
 29 H29   0.17096 0.14844 0.95816
 30 H30   0.68734 0.75558 0.71589
 31 H31   0.37409 0.92020 0.07385
 32 H32   0.61990 0.52313 0.48391
 33 H33   0.46692 0.29134 0.55496
 34 H34   0.52528 0.53496 0.86590
 35 H35   0.04438 0.63832 0.94422
 36 H36   0.96084 0.02311 0.48490
 37 H37   0.81568 0.72889 0.31193
 38 H38   0.99502 0.45617 0.22544
 39 H39   0.14163 0.18842 0.15550
 40 H40   0.57170 0.14169 0.83406
 41 H41   0.05256 0.13793 0.94192
 42 H42   0.25013 0.06957 0.64970
 43 Sc1   0.81796 0.19915 0.19790
 44 Sc2   0.32005 0.95041 0.20230
 45 Sc3   0.79934 0.28673 0.53723
 46 Sc4   0.74157 0.99353 0.36995
 47 Sc5   0.29317 0.53068 0.51440
 48 Sc6   0.81804 0.69926 0.19824
 49 Sc7   0.32014 0.45041 0.20235
 50 Sc8   0.79913 0.78716 0.53806
 51 Sc9   0.74218 0.49375 0.36994
 52 Sc10  0.29354 0.03076 0.51443
 53 Sb1   0.66016 0.90862 0.05019
 54 Sb2   0.30063 0.24117 0.35938
 55 Sb3   0.66036 0.41212 0.05054
 56 Sb4   0.30055 0.74033 0.35942
```

| Site | Atoms in the cell | Neighbours (within 1.2 times either atom's nearest, as they are or scaled by covalent radii, with no atom but hydrogen between; a cation among anions lists only those) |
| --- | --- | --- |
| H1 | 1 | 1 H at 0.76 Å; 1 Sc at 2.28 Å; 2 H at 2.33–2.37 Å |
| H2 | 1 | 2 Sc at 2.01–2.02 Å; 2 H at 2.28–2.32 Å |
| H3 | 1 | 2 Sc at 2.01–2.01 Å; 3 H at 2.28–2.31 Å |
| H4 | 1 | 1 H at 0.75 Å |
| H5 | 1 | 6 H at 2.03–2.32 Å; 4 Sc at 2.03–2.13 Å; 2 Sb at 3.22 Å |
| H6 | 1 | 1 H at 0.75 Å |
| H7 | 1 | 3 Sc at 1.99 Å; 3 H at 2.11–2.21 Å; 2 Sb at 3.28 Å |
| H8 | 1 | 4 Sc at 2.07–2.11 Å; 5 H at 2.11–2.18 Å; 2 Sb at 3.29 Å |
| H9 | 1 | 1 H at 0.75 Å |
| H10 | 1 | 1 Sb at 1.77 Å; 1 Sc at 2.19 Å |
| H11 | 1 | 3 Sc at 1.87–1.91 Å; 5 H at 1.93–2.20 Å; 2 Sb at 3.11–3.25 Å |
| H12 | 1 | 4 Sc at 2.02–2.28 Å; 6 H at 2.03–2.28 Å; 2 Sb at 3.40 Å |
| H13 | 1 | 1 H at 0.75 Å |
| H14 | 1 | 1 H at 0.75 Å |
| H15 | 1 | 5 H at 1.98–2.34 Å; 3 Sc at 2.01–2.04 Å; 1 Sb at 3.40 Å |
| H16 | 1 | 3 Sc at 1.91–1.97 Å; 3 H at 1.93–2.18 Å; 2 Sb at 2.96–3.20 Å |
| H17 | 1 | 3 Sc at 1.94–1.97 Å; 3 H at 2.09–2.15 Å; 1 Sb at 3.18 Å |
| H18 | 1 | 4 Sc at 2.07–2.11 Å; 5 H at 2.11–2.18 Å; 2 Sb at 3.30 Å |
| H19 | 1 | 1 H at 0.74 Å |
| H20 | 1 | 3 Sc at 1.95–1.97 Å; 3 H at 2.09–2.16 Å; 1 Sb at 3.19 Å |
| H21 | 1 | 1 H at 0.76 Å; 1 Sc at 2.29 Å; 1 H at 2.31 Å |
| H22 | 1 | 1 H at 0.76 Å; 1 Sc at 2.29 Å; 2 H at 2.34–2.35 Å |
| H23 | 1 | 3 H at 1.98–2.24 Å; 3 Sc at 2.00–2.03 Å; 1 Sb at 3.47 Å |
| H24 | 1 | 5 H at 1.98–2.35 Å; 3 Sc at 2.00–2.02 Å; 1 Sb at 3.46 Å |
| H25 | 1 | 1 H at 0.75 Å |
| H26 | 1 | 3 Sc at 1.87–1.91 Å; 5 H at 1.94–2.19 Å; 2 Sb at 3.11–3.25 Å |
| H27 | 1 | 1 H at 0.75 Å |
| H28 | 1 | 3 Sc at 2.08 Å; 3 H at 2.09–2.21 Å; 1 Sb at 3.51 Å |
| H29 | 1 | 1 H at 0.75 Å |
| H30 | 1 | 1 H at 0.75 Å; 1 H at 2.30 Å |
| H31 | 1 | 1 Sb at 1.76 Å; 1 Sc at 2.19 Å |
| H32 | 1 | 6 H at 2.03–2.31 Å; 4 Sc at 2.03–2.14 Å; 2 Sb at 3.21 Å |
| H33 | 1 | 5 H at 1.98–2.37 Å; 3 Sc at 2.01–2.04 Å; 1 Sb at 3.39 Å |
| H34 | 1 | 1 H at 0.74 Å |
| H35 | 1 | 1 H at 0.75 Å |
| H36 | 1 | 4 Sc at 2.02–2.29 Å; 6 H at 2.03–2.28 Å; 2 Sb at 3.40 Å |
| H37 | 1 | 3 Sc at 1.91–1.96 Å; 3 H at 1.94–2.18 Å; 2 Sb at 2.96–3.20 Å |
| H38 | 1 | 3 Sc at 1.99 Å; 3 H at 2.11–2.22 Å; 2 Sb at 3.27 Å |
| H39 | 1 | 3 Sc at 2.08–2.09 Å; 3 H at 2.09–2.22 Å; 1 Sb at 3.51 Å |
| H40 | 1 | 1 H at 0.75 Å |
| H41 | 1 | 1 H at 0.75 Å |
| H42 | 1 | 1 H at 0.76 Å; 1 Sc at 2.30 Å; 1 H at 2.35 Å |
| Sc1 | 1 | 7 H at 1.91–2.11 Å |
| Sc2 | 1 | 7 H at 1.94–2.19 Å |
| Sc3 | 1 | 9 H at 1.87–2.13 Å |
| Sc4 | 1 | 7 H at 1.91–2.29 Å |
| Sc5 | 1 | 8 H at 2.02–2.29 Å |
| Sc6 | 1 | 7 H at 1.91–2.11 Å |
| Sc7 | 1 | 7 H at 1.95–2.19 Å |
| Sc8 | 1 | 9 H at 1.87–2.14 Å |
| Sc9 | 1 | 7 H at 1.91–2.28 Å |
| Sc10 | 1 | 8 H at 2.02–2.30 Å |
| Sb1 | 1 | 1 H at 1.76 Å |
| Sb2 | 1 | 16 H at 2.96–3.51 Å |
| Sb3 | 1 | 1 H at 1.77 Å |
| Sb4 | 1 | 16 H at 2.96–3.51 Å |

The ground state in r²SCAN, on a 6×5×2 mesh, where the Fermi level is at 2.6821 eV. Its core levels, by atom, are:

```
       N       E                     dE             d eps       ncg     rms          rms(c)
DAV:  12    -0.406333261292E+03   -0.69487E-05   -0.64125E-05 12048   0.102E-01
   1 F= -.40633326E+03 E0= -.40631474E+03  d E =-.370486E-01

the core state eigenenergies are
   1-
   2-
   3-
   4-
   5-
   6-
   7-
   8-
   9-
  10-
  11-
  12-
  13-
  14-
  15-
  16-
  17-
  18-
  19-
  20-
  21-
  22-
  23-
  24-
  25-
  26-
  27-
  28-
  29-
  30-
  31-
  32-
  33-
  34-
  35-
  36-
  37-
  38-
  39-
  40-
  41-
  42-
  43-  1s  -4432.5723  2s   -480.2176  2p   -394.6180
  44-  1s  -4433.0346  2s   -480.6722  2p   -395.0738
  45-  1s  -4432.7474  2s   -480.4406  2p   -394.8371
  46-  1s  -4433.0354  2s   -480.6490  2p   -395.0524
  47-  1s  -4433.2947  2s   -480.9107  2p   -395.3141
  48-  1s  -4432.5523  2s   -480.1975  2p   -394.5979
  49-  1s  -4433.0274  2s   -480.6651  2p   -395.0666
  50-  1s  -4432.8033  2s   -480.4942  2p   -394.8909
  51-  1s  -4433.0342  2s   -480.6475  2p   -395.0510
  52-  1s  -4433.3052  2s   -480.9208  2p   -395.3242
  53-  1s -30412.4716  2s  -4647.9369  2p  -4178.2565  3s   -916.8366  3p   -762.5262
       3d   -527.1806  4s   -149.8268  4p   -102.0680
  54-  1s -30412.5380  2s  -4648.0202  2p  -4178.3384  3s   -916.9239  3p   -762.6136
       3d   -527.2688  4s   -149.9106  4p   -102.1499
  55-  1s -30412.4652  2s  -4647.9310  2p  -4178.2505  3s   -916.8310  3p   -762.5206
       3d   -527.1750  4s   -149.8218  4p   -102.0631
  56-  1s -30412.5381  2s  -4648.0204  2p  -4178.3385  3s   -916.9241  3p   -762.6138
       3d   -527.2690  4s   -149.9110  4p   -102.1503
```

The ground state in LAK, on a 6×5×2 mesh, where the Fermi level is at 2.9040 eV. Its core levels, by atom, are:

```
       N       E                     dE             d eps       ncg     rms          rms(c)
DAV:  14    -0.861333538506E+02    0.54110E-05   -0.18813E-05 10328   0.721E-02
   1 F= -.86133354E+02 E0= -.86113939E+02  d E =-.388295E-01

the core state eigenenergies are
   1-
   2-
   3-
   4-
   5-
   6-
   7-
   8-
   9-
  10-
  11-
  12-
  13-
  14-
  15-
  16-
  17-
  18-
  19-
  20-
  21-
  22-
  23-
  24-
  25-
  26-
  27-
  28-
  29-
  30-
  31-
  32-
  33-
  34-
  35-
  36-
  37-
  38-
  39-
  40-
  41-
  42-
  43-  1s  -4440.0639  2s   -483.7465  2p   -398.3906
  44-  1s  -4440.5514  2s   -484.2220  2p   -398.8675
  45-  1s  -4440.2867  2s   -484.0140  2p   -398.6549
  46-  1s  -4440.5319  2s   -484.1759  2p   -398.8233
  47-  1s  -4440.8195  2s   -484.4680  2p   -399.1152
  48-  1s  -4440.0442  2s   -483.7269  2p   -398.3709
  49-  1s  -4440.5438  2s   -484.2145  2p   -398.8600
  50-  1s  -4440.3440  2s   -484.0686  2p   -398.7098
  51-  1s  -4440.5303  2s   -484.1741  2p   -398.8215
  52-  1s  -4440.8296  2s   -484.4778  2p   -399.1250
  53-  1s -30435.1701  2s  -4660.4310  2p  -4191.8803  3s   -921.6468  3p   -767.4581
       3d   -532.6497  4s   -152.0378  4p   -104.1854
  54-  1s -30435.2861  2s  -4660.5621  2p  -4192.0101  3s   -921.7878  3p   -767.5993
       3d   -532.7907  4s   -152.1907  4p   -104.3365
  55-  1s -30435.1608  2s  -4660.4223  2p  -4191.8716  3s   -921.6388  3p   -767.4502
       3d   -532.6417  4s   -152.0312  4p   -104.1790
  56-  1s -30435.2864  2s  -4660.5625  2p  -4192.0105  3s   -921.7883  3p   -767.5997
       3d   -532.7912  4s   -152.1913  4p   -104.3372
```

A level's depth is the Fermi level less its own energy:

| Site | Shell | Depth in r²SCAN (eV) | Depth in LAK (eV) |
| --- | --- | --- | --- |
| Sc1 | 2p | 397.300 | 401.295 |
| Sc2 | 2p | 397.756 | 401.772 |
| Sc3 | 2p | 397.519 | 401.559 |
| Sc4 | 2p | 397.735 | 401.727 |
| Sc5 | 2p | 397.996 | 402.019 |
| Sc6 | 2p | 397.280 | 401.275 |
| Sc7 | 2p | 397.749 | 401.764 |
| Sc8 | 2p | 397.573 | 401.614 |
| Sc9 | 2p | 397.733 | 401.726 |
| Sc10 | 2p | 398.006 | 402.029 |
| Sb1 | 3d | 529.863 | 535.554 |
| Sb2 | 3d | 529.951 | 535.695 |
| Sb3 | 3d | 529.857 | 535.546 |
| Sb4 | 3d | 529.951 | 535.695 |

Its holes are made in a supercell of 112 atoms, in which a hole's images lie at least 8.8 Å away. It has no gap, so the electron stays in the cell, at the Fermi level.

A hole in Sc3's 2p shell, on a 4×4×2 mesh. The settings with the hole are below, and then the last cycles without it and with it.

```
ENCUT = 450
LREAL = Auto
NBANDS = 223
ISMEAR = 0
SIGMA = 0.1
METAGGA = R2SCAN
ICORELEVEL = 2
CLNT = 2
CLN = 2
CLL = 1
CLZ = 1
NELECT = 345.0

       N       E                     dE             d eps       ncg     rms          rms(c)
DAV:   9    -0.765681193146E+03    0.10245E-03   -0.15522E-03 11288   0.113E-01    0.403E-02
DAV:  10    -0.765681168181E+03    0.24966E-04   -0.36265E-04  8752   0.659E-02
   1 F= -.76568117E+03 E0= -.76565398E+03  d E =-.543721E-01
the core state eigenenergies are
  85-  1s  -4433.1670  2s   -480.8820  2p   -395.2761

       N       E                     dE             d eps       ncg     rms          rms(c)
DAV:  15    -0.967845510000E+03    0.51613E-05   -0.16719E-03 10696   0.100E-01    0.528E-02
DAV:  16    -0.967845549275E+03   -0.39275E-04   -0.29699E-04  7240   0.585E-02
   1 F= -.96784555E+03 E0= -.96781376E+03  d E =-.635834E-01
```

VASP's list of core levels for the supercell without the hole has it at -395.2761 eV, and that run has its Fermi level at 2.2356 eV. So the hole adds (-967.814) − (-765.654) + (-395.276) − (2.236) = -599.672 eV to the level's depth.

A hole in Sc9's 2p shell, on a 4×4×2 mesh. The settings with the hole are below, and then the last cycles without it and with it.

```
ENCUT = 450
LREAL = Auto
NBANDS = 223
ISMEAR = 0
SIGMA = 0.1
METAGGA = R2SCAN
ICORELEVEL = 2
CLNT = 2
CLN = 2
CLL = 1
CLZ = 1
NELECT = 345.0

       N       E                     dE             d eps       ncg     rms          rms(c)
DAV:   8    -0.765682567269E+03    0.54259E-03   -0.11604E-03  9944   0.114E-01    0.351E-02
DAV:   9    -0.765682559014E+03    0.82555E-05   -0.91244E-04  9872   0.926E-02
   1 F= -.76568256E+03 E0= -.76565537E+03  d E =-.543802E-01
the core state eigenenergies are
  85-  1s  -4433.4094  2s   -481.0416  2p   -395.4428

       N       E                     dE             d eps       ncg     rms          rms(c)
DAV:  15    -0.967801643512E+03   -0.28768E-03   -0.20563E-03 10752   0.114E-01    0.911E-02
DAV:  16    -0.967801700264E+03   -0.56753E-04   -0.38829E-04  8344   0.641E-02
   1 F= -.96780170E+03 E0= -.96776714E+03  d E =-.691286E-01
```

VASP's list of core levels for the supercell without the hole has it at -395.4428 eV, and that run has its Fermi level at 2.2374 eV. So the hole adds (-967.767) − (-765.655) + (-395.443) − (2.237) = -599.792 eV to the level's depth.

A hole in Sb1's 3d shell, on a 4×4×2 mesh. The settings with the hole are below, and then the last cycles without it and with it.

```
ENCUT = 450
LREAL = Auto
NBANDS = 228
ISMEAR = 0
SIGMA = 0.1
NELECT = 355.0
METAGGA = R2SCAN
ICORELEVEL = 2
CLNT = 3
CLN = 3
CLL = 2
CLZ = 1

       N       E                     dE             d eps       ncg     rms          rms(c)
DAV:   8    -0.763254535956E+03    0.36899E-03   -0.10532E-03 11760   0.214E-01    0.442E-02
DAV:   9    -0.763254473402E+03    0.62554E-04   -0.57194E-04  9372   0.145E-01
   1 F= -.76325447E+03 E0= -.76322728E+03  d E =-.543882E-01
the core state eigenenergies are
 105-  1s -30413.0397  2s  -4648.5053  2p  -4178.8248  3s   -917.4058  3p   -763.0954
       3d   -527.7498  4s   -150.3975  4p   -102.6388

       N       E                     dE             d eps       ncg     rms          rms(c)
DAV:  14    -0.104130606312E+04   -0.43177E-03   -0.29918E-03 12284   0.194E-01    0.632E-02
DAV:  15    -0.104130610909E+04   -0.45968E-04   -0.89832E-04  9624   0.128E-01
   1 F= -.10413061E+04 E0= -.10412750E+04  d E =-.623124E-01
```

VASP's list of core levels for the supercell without the hole has it at -527.7498 eV, and that run has its Fermi level at 2.1515 eV. So the hole adds (-1041.275) − (-763.227) + (-527.750) − (2.152) = -807.949 eV to the level's depth.

A hole in Sb4's 3d shell, on a 4×4×2 mesh. The settings with the hole are below, and then the last cycles without it and with it.

```
ENCUT = 450
LREAL = Auto
NBANDS = 228
ISMEAR = 0
SIGMA = 0.1
NELECT = 355.0
METAGGA = R2SCAN
ICORELEVEL = 2
CLNT = 3
CLN = 3
CLL = 2
CLZ = 1

       N       E                     dE             d eps       ncg     rms          rms(c)
DAV:   9    -0.763240169338E+03    0.20369E-04   -0.11581E-03 10844   0.141E-01    0.437E-02
DAV:  10    -0.763240104361E+03    0.64977E-04   -0.46783E-04 10088   0.101E-01
   1 F= -.76324010E+03 E0= -.76321291E+03  d E =-.543914E-01
the core state eigenenergies are
 105-  1s -30412.9570  2s  -4648.4406  2p  -4178.7585  3s   -917.3468  3p   -763.0364
       3d   -527.6914  4s   -150.3373  4p   -102.5769

       N       E                     dE             d eps       ncg     rms          rms(c)
DAV:  15    -0.104151176414E+04   -0.17696E-03   -0.51884E-04  8988   0.955E-02    0.558E-02
DAV:  16    -0.104151180824E+04   -0.44101E-04   -0.23435E-04  8332   0.864E-02
   1 F= -.10415118E+04 E0= -.10414831E+04  d E =-.574135E-01
```

VASP's list of core levels for the supercell without the hole has it at -527.6914 eV, and that run has its Fermi level at 2.1486 eV. So the hole adds (-1041.483) − (-763.213) + (-527.691) − (2.149) = -808.110 eV to the level's depth.

| Site | Depth (eV) | Hole taken from | What it adds (eV) | Sum (eV) |
| --- | --- | --- | --- | --- |
| Sc1 | 397.300 | Sc9 | -599.792 | -202.492 |
| Sc2 | 397.756 | Sc9 | -599.792 | -202.036 |
| Sc3 | 397.519 | Sc3 | -599.672 | -202.152 |
| Sc4 | 397.735 | Sc9 | -599.792 | -202.057 |
| Sc5 | 397.996 | Sc9 | -599.792 | -201.796 |
| Sc6 | 397.280 | Sc9 | -599.792 | -202.512 |
| Sc7 | 397.749 | Sc9 | -599.792 | -202.043 |
| Sc8 | 397.573 | Sc3 | -599.672 | -202.098 |
| Sc9 | 397.733 | Sc9 | -599.792 | -202.059 |
| Sc10 | 398.006 | Sc9 | -599.792 | -201.786 |
| Sb1 | 529.863 | Sb1 | -807.949 | -278.086 |
| Sb2 | 529.951 | Sb4 | -808.110 | -278.159 |
| Sb3 | 529.857 | Sb1 | -807.949 | -278.092 |
| Sb4 | 529.951 | Sb4 | -808.110 | -278.159 |

## ScH3, a competing phase

Within 0.02 Å its space group is P63, and its cell of 24 atoms has these vectors in Å, which fix x, y and z: a₁ = (5.7928, 0.0000, 0.0000); a₂ = (-2.8964, 5.0167, 0.0000); a₃ = (0.0000, 0.0000, 6.0775). Each atom's number in VASP's tables for this cell (a supercell has its own), its site and its fractional coordinates are:

```
  1 H1    0.65657 0.61967 0.91480
  2 H1    0.96310 0.34343 0.91480
  3 H1    0.38033 0.03690 0.91480
  4 H1    0.61967 0.96310 0.41480
  5 H1    0.34343 0.38033 0.41480
  6 H1    0.03690 0.65657 0.41480
  7 H2    0.00969 0.70190 0.09024
  8 H2    0.69221 0.99031 0.09024
  9 H2    0.29810 0.30779 0.09024
 10 H2    0.99031 0.29810 0.59024
 11 H2    0.30779 0.00969 0.59024
 12 H2    0.70190 0.69221 0.59024
 13 H3    0.33333 0.66667 0.74276
 14 H4    0.33333 0.66667 0.18776
 15 H5    0.00000 0.00000 0.81329
 16 H5    0.00000 0.00000 0.31329
 17 H3    0.66667 0.33333 0.24276
 18 H4    0.66667 0.33333 0.68776
 19 Sc1   0.99190 0.66405 0.75186
 20 Sc1   0.67215 0.00810 0.75186
 21 Sc1   0.33595 0.32785 0.75186
 22 Sc1   0.00810 0.33595 0.25186
 23 Sc1   0.32785 0.99190 0.25186
 24 Sc1   0.66405 0.67215 0.25186
```

| Site | Atoms in the cell | Neighbours (within 1.2 times either atom's nearest, as they are or scaled by covalent radii, with no atom but hydrogen between; a cation among anions lists only those) |
| --- | --- | --- |
| H1 | 6 | 7 H at 2.01–2.31 Å; 4 Sc at 2.04–2.42 Å |
| H2 | 6 | 7 H at 2.01–2.31 Å; 4 Sc at 2.02–2.33 Å |
| H3 | 2 | 3 Sc at 1.97 Å; 6 H at 2.26–2.28 Å |
| H4 | 2 | 3 Sc at 1.94 Å; 6 H at 2.07–2.18 Å |
| H5 | 2 | 3 Sc at 1.96 Å; 6 H at 2.19–2.22 Å |
| Sc1 | 6 | 11 H at 1.94–2.42 Å |

The ground state in r²SCAN, on a 5×5×4 mesh, where the highest filled level is at 5.0178 and the lowest empty one at 6.2475 eV. Its core levels, by atom, are:

```
       N       E                     dE             d eps       ncg     rms          rms(c)
DAV:   7    -0.159679759461E+03    0.90073E-06   -0.26933E-05  2552   0.525E-02
   1 F= -.15967976E+03 E0= -.15967976E+03  d E =-.102006E-13

the core state eigenenergies are
   1-
   2-
   3-
   4-
   5-
   6-
   7-
   8-
   9-
  10-
  11-
  12-
  13-
  14-
  15-
  16-
  17-
  18-
  19-  1s  -4429.3367  2s   -477.0182  2p   -391.4163
  20-  1s  -4429.3367  2s   -477.0182  2p   -391.4163
  21-  1s  -4429.3367  2s   -477.0182  2p   -391.4163
  22-  1s  -4429.3367  2s   -477.0182  2p   -391.4163
  23-  1s  -4429.3367  2s   -477.0182  2p   -391.4163
  24-  1s  -4429.3367  2s   -477.0182  2p   -391.4163
```

The ground state in LAK, on a 5×5×4 mesh, where the highest filled level is at 5.1886 and the lowest empty one at 6.5347 eV. Its core levels, by atom, are:

```
       N       E                     dE             d eps       ncg     rms          rms(c)
DAV:  10    -0.979406409934E+02   -0.19811E-05   -0.39414E-06  2016   0.333E-02
   1 F= -.97940641E+02 E0= -.97940641E+02  d E =-.299534E-11

the core state eigenenergies are
   1-
   2-
   3-
   4-
   5-
   6-
   7-
   8-
   9-
  10-
  11-
  12-
  13-
  14-
  15-
  16-
  17-
  18-
  19-  1s  -4436.8616  2s   -480.5799  2p   -395.2221
  20-  1s  -4436.8616  2s   -480.5799  2p   -395.2222
  21-  1s  -4436.8616  2s   -480.5799  2p   -395.2221
  22-  1s  -4436.8616  2s   -480.5799  2p   -395.2221
  23-  1s  -4436.8616  2s   -480.5799  2p   -395.2222
  24-  1s  -4436.8616  2s   -480.5799  2p   -395.2221
```

A level's depth is the highest filled level less its own energy:

| Site | Shell | Depth in r²SCAN (eV) | Depth in LAK (eV) |
| --- | --- | --- | --- |
| Sc1 | 2p | 396.434 | 400.411 |

Its holes are made in a supercell of 72 atoms, in which a hole's images lie at least 8.4 Å away. The electron leaves the cell, whose charge a uniform background cancels.

The charge's images are screened by the electrons' permittivity, which r²SCAN gives, for independent particles and at zero frequency, as:

```
  frequency dependent      REAL DIELECTRIC FUNCTION (independent particle, no local field effects) density-density
     E(ev)        X           Y           Z
  ------------------------------------------------
    0.000000   10.716397   10.716397    9.934695
```

Only the diagonal is shown and used.

With it, Ewald's sum for a point charge in this supercell gives 0.244 eV, which the images have taken off the hole's energy and is added back.

A hole in Sc1's 2p shell, on a 3×3×3 mesh. The settings with the hole are below, and then the last cycles without it and with it.

```
ENCUT = 450
LREAL = Auto
NBANDS = 137
ISMEAR = 0
SIGMA = 0.03
METAGGA = R2SCAN
ICORELEVEL = 2
CLNT = 2
CLN = 2
CLL = 1
CLZ = 1
NELECT = 252.0

       N       E                     dE             d eps       ncg     rms          rms(c)
DAV:   5    -0.437033307618E+03   -0.13100E-03   -0.10105E-02  6014   0.514E-01    0.727E-02
DAV:   6    -0.437033278686E+03    0.28931E-04   -0.59397E-04  4092   0.177E-01
   1 F= -.43703328E+03 E0= -.43703328E+03  d E =-.396907E-46
the core state eigenenergies are
  55-  1s  -4431.1025  2s   -478.7981  2p   -393.1946

       N       E                     dE             d eps       ncg     rms          rms(c)
DAV:  10    -0.642920208229E+03    0.47092E-04   -0.16512E-03  4101   0.178E-01    0.560E-02
DAV:  11    -0.642920204251E+03    0.39778E-05   -0.47604E-04  3928   0.110E-01
   1 F= -.64292020E+03 E0= -.64292020E+03  d E =-.230545E-29
```

VASP's list of core levels for the supercell without the hole has it at -393.1946 eV. So the hole adds (-642.920) − (-437.033) + (-393.195) + 0.244 = -598.837 eV to the level's depth.

| Site | Depth (eV) | Hole taken from | What it adds (eV) | Sum (eV) |
| --- | --- | --- | --- | --- |
| Sc1 | 396.434 | Sc1 | -598.837 | -202.403 |

## H2, a competing phase

None of its elements has a core line that is calculated here.

## Sb, a competing phase

Within 0.02 Å its space group is R-3m, and its cell of 2 atoms has these vectors in Å, which fix x, y and z: a₁ = (-4.3371, 0.0000, 0.0000); a₂ = (2.1686, -3.7561, 0.0000); a₃ = (2.1686, 1.2520, 3.8132). Each atom's number in VASP's tables for this cell (a supercell has its own), its site and its fractional coordinates are:

```
  1 Sb1   0.46422 0.73211 0.19633
  2 Sb1   0.53578 0.26789 0.80367
```

| Site | Atoms in the cell | Neighbours (within 1.2 times either atom's nearest, as they are or scaled by covalent radii, with no atom but hydrogen between; a cation among anions lists only those) |
| --- | --- | --- |
| Sb1 | 2 | 3 Sb at 2.92 Å; 3 Sb at 3.41 Å |

The ground state in r²SCAN, on a 11×9×9 mesh, where the Fermi level is at 5.0961 eV. Its core levels, by atom, are:

```
       N       E                     dE             d eps       ncg     rms          rms(c)
DAV:   8    -0.514566127776E+02   -0.39974E-06   -0.13227E-07 14552   0.178E-02
   1 F= -.51456613E+02 E0= -.51456272E+02  d E =-.682254E-03

the core state eigenenergies are
   1-  1s -30410.5848  2s  -4646.0427  2p  -4176.3629  3s   -914.9418  3p   -760.6313
       3d   -525.2852  4s   -147.9364  4p   -100.1787
   2-  1s -30410.5848  2s  -4646.0427  2p  -4176.3629  3s   -914.9418  3p   -760.6313
       3d   -525.2852  4s   -147.9364  4p   -100.1787
```

The ground state in LAK, on a 11×9×9 mesh, where the Fermi level is at 5.5521 eV. Its core levels, by atom, are:

```
       N       E                     dE             d eps       ncg     rms          rms(c)
DAV:  23     0.574596893075E+02   -0.17784E-06   -0.17292E-08 11198   0.611E-03
   1 F= 0.57459689E+02 E0= 0.57460053E+02  d E =-.727961E-03

the core state eigenenergies are
   1-  1s -30433.0169  2s  -4658.2790  2p  -4189.7282  3s   -919.4983  3p   -765.3096
       3d   -530.5005  4s   -149.8947  4p   -102.0418
   2-  1s -30433.0169  2s  -4658.2790  2p  -4189.7282  3s   -919.4983  3p   -765.3096
       3d   -530.5005  4s   -149.8947  4p   -102.0418
```

A level's depth is the Fermi level less its own energy:

| Site | Shell | Depth in r²SCAN (eV) | Depth in LAK (eV) |
| --- | --- | --- | --- |
| Sb1 | 3d | 530.381 | 536.053 |

Its holes are made in a supercell of 28 atoms, in which a hole's images lie at least 10.1 Å away. It has no gap, so the electron stays in the cell, at the Fermi level.

A hole in Sb1's 3d shell, on a 4×4×4 mesh. The settings with the hole are below, and then the last cycles without it and with it.

```
ENCUT = 450
LREAL = Auto
NBANDS = 88
ISMEAR = 0
SIGMA = 0.1
NELECT = 151.0
METAGGA = R2SCAN
ICORELEVEL = 2
CLNT = 1
CLN = 3
CLL = 2
CLZ = 1

       N       E                     dE             d eps       ncg     rms          rms(c)
DAV:   5    -0.719456601575E+03   -0.93960E-04   -0.29717E-04  2912   0.637E-02    0.243E-02
DAV:   6    -0.719456593328E+03    0.82466E-05   -0.31214E-05  1816   0.546E-02
   1 F= -.71945659E+03 E0= -.71944450E+03  d E =-.241788E-01
the core state eigenenergies are
   1-  1s -30408.7808  2s  -4644.2393  2p  -4174.5593  3s   -913.1400  3p   -758.8296
       3d   -523.4833  4s   -146.1372  4p    -98.3797

       N       E                     dE             d eps       ncg     rms          rms(c)
DAV:  11    -0.997155314383E+03   -0.58124E-04   -0.11402E-03  3744   0.217E-01    0.436E-02
DAV:  12    -0.997155326207E+03   -0.11824E-04   -0.59555E-05  2000   0.926E-02
   1 F= -.99715533E+03 E0= -.99713642E+03  d E =-.378142E-01
```

VASP's list of core levels for the supercell without the hole has it at -523.4833 eV, and that run has its Fermi level at 6.9353 eV. So the hole adds (-997.136) − (-719.445) + (-523.483) − (6.935) = -808.110 eV to the level's depth.

| Site | Depth (eV) | Hole taken from | What it adds (eV) | Sum (eV) |
| --- | --- | --- | --- | --- |
| Sb1 | 530.381 | Sb1 | -808.110 | -277.729 |

## Shifts

The mean of Sc's sums in ScH3, weighted by atoms, is -202.403 eV. So Sc1's line lies at -202.492 − (-202.403) = -0.09 eV from it. The column without the hole is the same difference of the depths alone, and the error bar is how much that changes in LAK.

| Element | Reference | Mean of its sums (eV) |
| --- | --- | --- |
| Sc | ScH3 | -202.403 |
| Sb | Sb | -277.729 |

| Line | Phase | Site | Atoms | Reference | Shift (eV) | That shell's level, without the hole (eV) | Own hole |
| --- | --- | --- | --- | --- | --- | --- | --- |
| Sc 2p | S11 | Sc1 | 1 | ScH3 | -0.09 ± 0.02 | +0.87 | no |
| Sc 2p | S11 | Sc2 | 1 | ScH3 | +0.37 ± 0.04 | +1.32 | no |
| Sc 2p | S11 | Sc3 | 1 | ScH3 | +0.25 ± 0.06 | +1.09 | yes |
| Sc 2p | S11 | Sc4 | 1 | ScH3 | +0.35 ± 0.02 | +1.30 | no |
| Sc 2p | S11 | Sc5 | 1 | ScH3 | +0.61 ± 0.05 | +1.56 | no |
| Sc 2p | S11 | Sc6 | 1 | ScH3 | -0.11 ± 0.02 | +0.85 | no |
| Sc 2p | S11 | Sc7 | 1 | ScH3 | +0.36 ± 0.04 | +1.31 | no |
| Sc 2p | S11 | Sc8 | 1 | ScH3 | +0.30 ± 0.06 | +1.14 | no |
| Sc 2p | S11 | Sc9 | 1 | ScH3 | +0.34 ± 0.02 | +1.30 | yes |
| Sc 2p | S11 | Sc10 | 1 | ScH3 | +0.62 ± 0.05 | +1.57 | no |
| Sb 3d | S11 | Sb1 | 1 | Sb | -0.36 ± 0.02 | -0.52 | yes |
| Sb 3d | S11 | Sb2 | 1 | Sb | -0.43 ± 0.07 | -0.43 | no |
| Sb 3d | S11 | Sb3 | 1 | Sb | -0.36 ± 0.02 | -0.52 | no |
| Sb 3d | S11 | Sb4 | 1 | Sb | -0.43 ± 0.07 | -0.43 | yes |

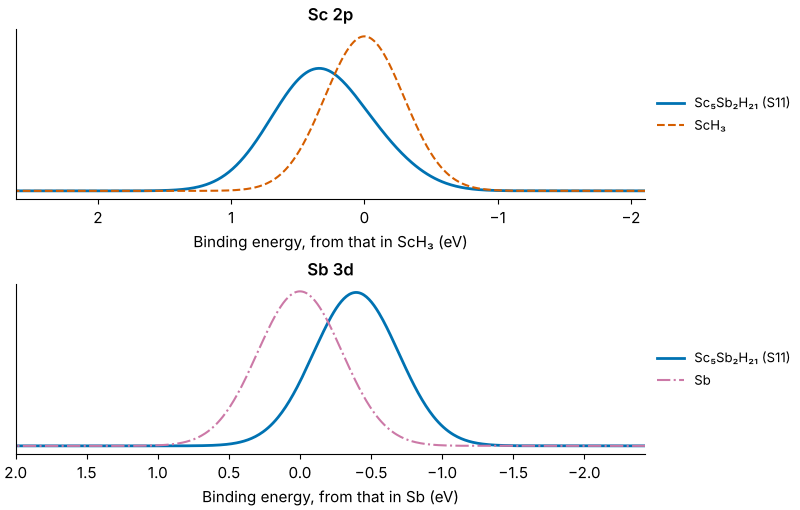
The core-level photoemission lines of Sc5Sb2H21 (S11) and of its competing phases, with a core hole, in r²SCAN. Each crystal's energies are counted from its own valence top, or Fermi level if it has no gap, so unless both are metals, an offset between two crystals' lines includes the difference between those zeros. Each panel's zero is the mean line of the phase that its axis names. Lines are drawn 0.7 eV wide, without spin–orbit partners or satellites.

## Wall times

Each is the whole time from the start to the converged result. Like runs can differ several times over from one machine to another.

```
VASP, r²SCAN, core levels, Sc5Sb2H21 (S11), 56 atoms, 500 eV, 6×5×2 k-points: 20.8 min on 16 virtual CPU cores (AMD EPYC)
VASP, LAK, core levels, Sc5Sb2H21 (S11), 56 atoms, 500 eV, 6×5×2 k-points: 19.4 min on 16 virtual CPU cores (AMD EPYC)
VASP, r²SCAN, ground state and a hole in Sc3's 2p, Sc5Sb2H21 (S11), 112 atoms, 450 eV, 4×4×2 k-points: 39.7 min on 16 virtual CPU cores (AMD EPYC)
VASP, r²SCAN, ground state and a hole in Sc9's 2p, Sc5Sb2H21 (S11), 112 atoms, 450 eV, 4×4×2 k-points: 24.5 min on 16 virtual CPU cores (AMD EPYC)
VASP, r²SCAN, ground state and a hole in Sb1's 3d, Sc5Sb2H21 (S11), 112 atoms, 450 eV, 4×4×2 k-points: 48.6 min on 16 virtual CPU cores (AMD EPYC)
VASP, r²SCAN, ground state and a hole in Sb4's 3d, Sc5Sb2H21 (S11), 112 atoms, 450 eV, 4×4×2 k-points: 47.8 min on 16 virtual CPU cores (AMD EPYC)
VASP, r²SCAN, core levels, ScH3, 24 atoms, 500 eV, 5×5×4 k-points: 0.87 min on 16 virtual CPU cores (AMD EPYC)
VASP, LAK, core levels, ScH3, 24 atoms, 500 eV, 5×5×4 k-points: 1.5 min on 16 virtual CPU cores (AMD EPYC)
VASP, r²SCAN, permittivity, ScH3, 24 atoms, 450 eV, 6×6×5 k-points: 1.1 min on 16 virtual CPU cores (AMD EPYC)
VASP, r²SCAN, ground state and a hole in Sc1's 2p, ScH3, 72 atoms, 450 eV, 3×3×3 k-points: 3.7 min on 16 virtual CPU cores (AMD EPYC)
VASP, r²SCAN, core levels, Sb, 2 atoms, 500 eV, 11×9×9 k-points: 0.85 min on 16 virtual CPU cores (AMD EPYC)
VASP, LAK, core levels, Sb, 2 atoms, 500 eV, 11×9×9 k-points: 1.6 min on 16 virtual CPU cores (AMD EPYC)
VASP, r²SCAN, ground state and a hole in Sb1's 3d, Sb, 28 atoms, 450 eV, 4×4×4 k-points: 3.0 min on 16 virtual CPU cores (AMD EPYC)
```
